# Isotope shifts of the vibrations: K3Na7Li8Si6O3F36, polymorph F1

The nominal charges in K3Na7Li8Si6O3F36 are K +1, Na +1, Li +1, Si +4, O -2 and F -1.

## Ordering F1-1 (P1)

It stands for 87% of the polymorph at 300 K. Its modes are its own, so what follows isn't averaged with other orderings.

The modes are from r²SCAN+rVV10, in our DFT code.

Changing an isotope changes the masses and leaves the force constants alone, so the shifts show which atoms each line belongs to. The dynamical matrix was built again from the force constants that were calculated for the vibrations at Γ, with each of the elements below in turn given another mass, and modes were paired by the overlap of their eigenvectors. A star marks a pair whose squared overlap is under 0.7, where the new mass mixes neighbouring modes and the shift means little. The masses are physical constants.

| Element | Usual mass (amu) | Substituted mass (amu) |
| --- | --- | --- |
| Li | 6.940 | 6.015 |
| O | 15.999 | 17.999 |
| Si | 28.085 | 29.974 |
| K | 39.098 | 40.962 |

| cm⁻¹ | Symmetry | Li's share (%), and shift with ⁶Li (cm⁻¹) | O's share (%), and shift with ¹⁸O (cm⁻¹) | Si's share (%), and shift with ³⁰Si (cm⁻¹) | K's share (%), and shift with ⁴¹K (cm⁻¹) |
| --- | --- | --- | --- | --- | --- |
| 48.6 | A | 7, 0.21 | 6, -0.18 | 4, -0.07 | 5, -0.06 |
| 51.2 | A | 5, 0.16 | 2, -0.06 | 3, -0.05 | 1, -0.01 |
| 54.5 | A | 5, 0.17 | 5, -0.17 | 8, -0.15 | 4, -0.05 |
| 57.4 | A | 1, 0.06 | 3, -0.11 | 9, -0.17 | 6, -0.09 |
| 60.9 | A | 6, 0.24 | 1, -0.05 | 8, -0.16 | 2, -0.04 |
| 65.1 | A | 2, 0.11 | 4, -0.15 | 6, -0.14 | 1, -0.01 |
| 72.6 | A | 3, 0.15 | 3, -0.16 | 8, -0.21 | 18, -0.31 |
| 74.3 | A | 4, 0.21 | 3, -0.15 | 7, -0.17 | 13, -0.24 |
| 76.5 | A | 3, 0.16 | 2, -0.08 | 6, -0.16 | 25, -0.47 |
| 78.5 | A | 2, 0.11 | 4, -0.22 | 4, -0.10 | 40, -0.74 |
| 82.3 | A | 2, 0.13 | 3, -0.18 | 10, -0.28 | 10, -0.20 |
| 83.8 | A | 4, 0.25 | 5, -0.26 | 10, -0.28 | 11, -0.23 |
| 86.7 | A | 2, 0.14 | 5, -0.25 | 7, -0.21 | 8, -0.16 |
| 92.3 | A | 3, 0.20 | 2, -0.12 | 6, -0.19 | 9, -0.22 |
| 93.6 | A | 2, 0.16 | 1, -0.05 | 6, -0.18 | 16, -0.38 |
| 97.9 | A | 2, 0.10 | 4, -0.25 | 5, -0.18 | 41, -0.88 |
| 100.8 | A | 5, 0.33 | 7, -0.47 | 4, -0.14 | 11, -0.30 |
| 102.1 | A | 4, 0.27 | 2, -0.13 | 4, -0.14 | 19, -0.46 |
| 103.4 | A | 3, 0.24 | 1, -0.08 | 3, -0.12 | 10, -0.24 |
| 105.1 | A | 4, 0.26 | 1, -0.06 | 5, -0.18 | 32, -0.78 |
| 106.9 | A | 4, 0.28 | 3, -0.20 | 3, -0.10 | 37, -0.94 |
| 111.8 | A | 5, 0.36 | 3, -0.20 | 7, -0.26 | 8, -0.22 |
| 112.8 | A | 3, 0.28 | 3, -0.18 | 3, -0.12 | 23, -0.56 |
| 116.3 | A | 3, 0.28 | 1, -0.11 | 4, -0.14 | 16, -0.47 |
| 120.5 | A | 2, 0.16 | 3, -0.25 | 6, -0.22 | 19, -0.60 |
| 121.1 | A | 2, 0.13 | 1, -0.09 | 3, -0.13 | 33, -0.87 |
| 125.1 | A | 3, 0.22 | 4, -0.32 | 5, -0.20 | 28, -0.76 |
| 127.1 | A | 4, 0.30 | 4, -0.34 | 3, -0.13 | 9, -0.48 |
| 127.8 | A | 4, 0.32 | 6, -0.50 | 2, -0.08 | 20, -0.42 |
| 131.5 | A | 6, 0.46 | 3, -0.26 | 5, -0.22 | 23, -0.72 |
| 133.0 | A | 3, 0.25 | 6, -0.44 | 6, -0.28 | 16, -0.64 |
| 135.0 | A | 2, 0.19 | 1, -0.10 | 2, -0.10 | 45, -1.24 |
| 140.1 | A | 7, 0.62 | 2, -0.14 | 5, -0.24 | 13, -0.51 |
| 143.8 | A | 1, 0.12 | 2, -0.20 | 6, -0.26 | 23, -0.88 |
| 145.1 | A | 4, 0.38 | 2, -0.14 | 2, -0.10 | 36, -1.09 |
| 147.8 | A | 5, 0.50 | 1, -0.08 | 1, -0.07 | 13, -0.43 |
| 149.4 | A | 5, 0.50 | 1, -0.05 | 4, -0.20 | 15, -0.51 |
| 152.6 | A | 5, 0.46 | 2, -0.21 | 3, -0.13 | 24, -0.85 |
| 154.3 | A | 8, 0.87 | 0, -0.04 | 3, -0.13 | 11, -0.35 |
| 158.9 | A | 10, 0.91 | 3, -0.32 | 5, -0.26 | 8, -0.29 |
| 160.3 | A | 11, 1.38 | 2, -0.18 | 2, -0.08 | 5, -0.17 |
| 163.0 | A | 4, 0.41 | 2, -0.16 | 2, -0.13 | 4, -0.16 |
| 166.0 | A | 5, 0.49 | 1, -0.11 | 3, -0.16 | 17, -0.77 |
| 167.3 | A | 4, 0.51 | 2, -0.18 | 3, -0.16 | 13, -0.42 |
| 171.4 | A | 5, 0.60 | 1, -0.09 | 3, -0.17 | 13, -0.51 |
| 174.8 | A | 8, 0.96 | 1, -0.14 | 3, -0.20 | 6, -0.22 |
| 177.5 | A | 5, 0.59 | 2, -0.26 | 1, -0.08 | 11, -0.43 |
| 181.9 | A | 6, 0.72 | 1, -0.07 | 2, -0.15 | 5, -0.19 |
| 183.4 | A | 5, 0.56 | 2, -0.23 | 3, -0.21 | 10, -0.37 |
| 187.6 | A | 16, 1.82 | 1, -0.11 | 3, -0.18 | 5, -0.20 |
| 190.5 | A | 5, 0.77 | 0, -0.06 | 2, -0.14 | 3, -0.11 |
| 194.2 | A | 6, 0.75 | 1, -0.13 | 3, -0.18 | 13, -0.59 |
| 197.9 | A | 9, 1.34 | 1, -0.12 | 2, -0.13 | 4, -0.16 |
| 201.0 | A | 6, 0.81 | 0, -0.05 | 2, -0.11 | 5, -0.23 |
| 202.0 | A | 5, 0.69 | 1, -0.12 | 2, -0.16 | 1, -0.05 |
| 203.3 | A | 4, 0.61 | 1, -0.09 | 2, -0.14 | 1, -0.05 |
| 207.5 | A | 3, 0.41 | 0, -0.05 | 2, -0.17 | 6, -0.28 |
| 211.1 | A | 8, 1.12 | 0, -0.06 | 2, -0.13 | 3, -0.17 |
| 213.0 | A | 6, 0.87 | 0, -0.05 | 2, -0.16 | 1, -0.06 |
| 214.0 | A | 6, 0.85 | 1, -0.08 | 3, -0.20 | 1, -0.05 |
| 217.4 | A | 6, 0.76 | 1, -0.10 | 3, -0.19 | 2, -0.10 |
| 218.7 | A | 4, 0.68 | 1, -0.13 | 3, -0.22 | 3, -0.13 |
| 223.7 | A | 12, 1.09* | 0, -0.04 | 3, -0.24 | 1, -0.07 |
| 224.3 | A | 7, 1.86* | 1, -0.17 | 2, -0.12 | 2, -0.10 |
| 228.1 | A | 7, 1.15 | 0, -0.07 | 3, -0.26 | 2, -0.12 |
| 233.4 | A | 7, 1.09 | 2, -0.30 | 3, -0.24 | 3, -0.17 |
| 235.1 | A | 5, 0.71 | 1, -0.14 | 3, -0.23 | 4, -0.19 |
| 237.5 | A | 8, 1.23 | 2, -0.26 | 3, -0.25 | 1, -0.07 |
| 238.8 | A | 9, 1.65 | 1, -0.17 | 5, -0.40 | 2, -0.08 |
| 245.3 | A | 3, 0.51 | 1, -0.19 | 6, -0.46 | 1, -0.08 |
| 249.0 | A | 8, 1.25 | 1, -0.15 | 4, -0.29 | 3, -0.17 |
| 251.1 | A | 15, 2.50 | 1, -0.14 | 2, -0.15 | 1, -0.04 |
| 255.5 | A | 22, 3.44 | 1, -0.16 | 2, -0.17 | 1, -0.03 |
| 261.6 | A | 14, 2.52 | 2, -0.36 | 4, -0.34 | 1, -0.06 |
| 263.1 | A | 12, 2.18 | 3, -0.42 | 1, -0.13 | 0, -0.02 |
| 270.5 | A | 7, 1.24 | 2, -0.36 | 2, -0.18 | 0, -0.01 |
| 272.7 | A | 10, 1.74 | 1, -0.26 | 2, -0.20 | 0, -0.03 |
| 276.0 | A | 6, 0.96 | 3, -0.61 | 2, -0.21 | 0, -0.03 |
| 279.2 | A | 7, 1.55 | 6, -1.01 | 1, -0.12 | 1, -0.03 |
| 285.4 | A | 3, 0.47 | 7, -1.09 | 2, -0.16 | 0, -0.01 |
| 287.2 | A | 7, 1.39 | 6, -1.05 | 1, -0.13 | 0, -0.02 |
| 291.3 | A | 4, 0.96 | 7, -1.33 | 3, -0.25 | 1, -0.03 |
| 295.7 | A | 12, 1.64 | 3, -0.46 | 1, -0.15 | 0, -0.01 |
| 297.6 | A | 11, 1.48 | 5, -0.89 | 2, -0.15 | 0, -0.01 |
| 299.1 | A | 3, 0.49 | 1, -0.11 | 1, -0.07 | 0, -0.01 |
| 301.8 | A | 17, 5.25* | 2, -0.39 | 1, -0.08 | 0, -0.01 |
| 303.7 | A | 4, 0.40 | 5, -0.99 | 2, -0.20 | 0, -0.03 |
| 308.0 | A | 4, 0.73 | 1, -0.27 | 1, -0.08 | 0, -0.01 |
| 313.1 | A | 4, 0.71 | 2, -0.40 | 1, -0.14 | 0, -0.01 |
| 317.8 | A | 10, 2.24 | 3, -0.68 | 1, -0.14 | 0, 0.00 |
| 320.4 | A | 7, 1.61 | 4, -0.64 | 2, -0.18 | 0, -0.01 |
| 328.2 | A | 29, 4.10* | 2, -0.49 | 2, -0.17 | 0, -0.02 |
| 332.6 | A | 17, 5.53* | 2, -0.42 | 1, -0.12 | 0, -0.03 |
| 337.0 | A | 24, 6.22 | 1, -0.12 | 2, -0.19 | 0, -0.01 |
| 344.4 | A | 25, 4.44* | 1, -0.27 | 3, -0.35 | 0, -0.01 |
| 347.6 | A | 15, 3.09* | 1, -0.12 | 3, -0.38 | 0, 0.00 |
| 351.4 | A | 13, 2.01 | 1, -0.22 | 4, -0.43 | 0, 0.00 |
| 353.9 | A | 23, 3.71 | 1, -0.19 | 3, -0.42 | 0, -0.01 |
| 357.9 | A | 36, 3.79* | 1, -0.11 | 3, -0.36 | 0, -0.01 |
| 361.3 | A | 25, 11.22* | 0, -0.07 | 5, -0.65 | 0, -0.01 |
| 362.6 | A | 11, 2.06 | 0, -0.09 | 5, -0.59 | 0, -0.01 |
| 366.9 | A | 28, 9.45* | 1, -0.24 | 3, -0.39 | 0, -0.01 |
| 369.5 | A | 39, 12.17* | 0, -0.11 | 2, -0.24 | 0, -0.01 |
| 372.0 | A | 24, 2.94* | 0, -0.03 | 2, -0.19 | 0, -0.01 |
| 374.5 | A | 18, 5.78* | 0, -0.04 | 2, -0.24 | 0, -0.01 |
| 377.5 | A | 25, 5.50* | 0, -0.06 | 2, -0.19 | 0, -0.01 |
| 383.4 | A | 17, 4.73* | 0, -0.05 | 3, -0.36 | 0, 0.00 |
| 387.1 | A | 12, 4.68* | 0, -0.02 | 1, -0.19 | 0, -0.02 |
| 388.4 | A | 25, 9.86* | 0, -0.07 | 1, -0.19 | 0, -0.01 |
| 395.6 | A | 23, 1.90* | 0, -0.10 | 1, -0.16 | 0, -0.01 |
| 396.9 | A | 22, 12.86* | 2, -0.49 | 2, -0.32 | 0, -0.01 |
| 404.5 | A | 18, 3.93 | 1, -0.28 | 1, -0.17 | 0, 0.00 |
| 409.0 | A | 28, 9.18* | 1, -0.26 | 2, -0.30 | 0, 0.00 |
| 416.0 | A | 40, 11.83* | 1, -0.31 | 5, -0.75 | 0, -0.01 |
| 422.5 | A | 13, 3.45 | 2, -0.70 | 6, -0.84 | 0, -0.01 |
| 428.4 | A | 48, 12.35* | 1, -0.40 | 7, -1.03 | 0, 0.00 |
| 435.3 | A | 3, 0.83 | 8, -2.54 | 6, -0.86 | 0, 0.00 |
| 438.9 | A | 21, 5.72* | 3, -0.95 | 7, -1.17 | 0, -0.01 |
| 440.4 | A | 9, 3.40* | 1, -0.46 | 9, -1.25 | 0, 0.00 |
| 443.6 | A | 12, 3.08 | 3, -0.98 | 8, -1.27 | 0, 0.00 |
| 448.4 | A | 5, 1.80 | 5, -1.95* | 4, -0.71 | 0, 0.00 |
| 449.1 | A | 7, 5.02* | 11, -3.63* | 5, -0.77 | 0, 0.00 |
| 450.4 | A | 6, 0.77* | 8, -1.73 | 3, -0.44 | 0, 0.00 |
| 451.9 | A | 7, 1.50* | 2, -0.69 | 6, -0.99 | 0, 0.00 |
| 454.9 | A | 5, 1.85 | 4, -1.74* | 9, -1.35 | 0, -0.01 |
| 456.6 | A | 16, 2.84 | 9, -2.44* | 4, -0.69 | 0, 0.00 |
| 458.1 | A | 10, 3.21 | 2, -0.42 | 6, -1.02 | 0, -0.01 |
| 461.3 | A | 16, 4.70* | 1, -0.12 | 9, -1.42 | 0, -0.01 |
| 462.3 | A | 7, 1.76 | 6, -1.49 | 6, -0.79 | 0, 0.00 |
| 465.8 | A | 12, 4.19* | 1, -0.47 | 7, -1.03 | 0, -0.01 |
| 468.5 | A | 20, 6.10* | 3, -0.77 | 5, -0.73 | 0, -0.01 |
| 472.1 | A | 13, 4.20 | 2, -0.66 | 6, -1.00 | 0, -0.01 |
| 474.4 | A | 11, 5.00* | 3, -1.11 | 6, -0.89 | 0, -0.01 |
| 479.1 | A | 12, 3.81* | 3, -1.23 | 4, -0.68 | 0, -0.01 |
| 482.5 | A | 30, 9.83* | 4, -0.55* | 5, -0.81* | 0, 0.00 |
| 483.2 | A | 15, 3.63* | 6, -2.70* | 7, -1.30* | 0, -0.01 |
| 484.5 | A | 24, 5.87* | 4, -1.26 | 7, -0.98 | 0, -0.01 |
| 487.2 | A | 10, 1.73* | 2, -0.59 | 7, -1.17 | 0, -0.01 |
| 489.2 | A | 18, 6.40* | 3, -0.85 | 5, -0.81 | 0, -0.01 |
| 493.0 | A | 45, 15.68* | 4, -1.25 | 5, -0.81 | 0, 0.00 |
| 493.5 | A | 22, 5.89 | 7, -2.55 | 10, -1.76 | 0, 0.00 |
| 498.0 | A | 30, 16.56* | 2, -1.07 | 4, -0.61 | 0, -0.01 |
| 500.6 | A | 40, 24.71* | 4, -0.62* | 4, -0.76 | 0, 0.00 |
| 502.9 | A | 19, 3.71* | 10, -4.60* | 7, -1.11 | 0, -0.01 |
| 504.6 | A | 19, 6.88* | 9, -1.81* | 6, -1.00 | 0, 0.00 |
| 508.2 | A | 26, 6.82* | 16, -3.78* | 8, -1.39 | 0, 0.00 |
| 515.2 | A | 18, 6.87* | 23, -6.02 | 14, -2.15 | 0, -0.01 |
| 520.9 | A | 13, 5.24* | 27, -7.30 | 10, -1.72 | 0, -0.01 |
| 523.4 | A | 29, 9.64* | 12, -4.35* | 13, -2.17 | 0, -0.01 |
| 528.9 | A | 28, 12.95 | 10, -3.30 | 21, -3.71 | 0, -0.02 |
| 532.8 | A | 11, 3.16* | 34, -10.92* | 9, -1.59 | 0, -0.01 |
| 534.7 | A | 19, 10.95* | 27, -5.25* | 8, -1.38 | 0, 0.00 |
| 542.2 | A | 32, 15.38* | 17, -4.90 | 6, -1.16 | 0, 0.00 |
| 547.5 | A | 38, 13.36* | 15, -5.27* | 9, -2.00 | 0, -0.01 |
| 549.5 | A | 36, 18.44* | 8, -2.30 | 12, -1.50 | 0, -0.01 |
| 560.6 | A | 53, 26.68* | 5, -0.89 | 3, -0.57 | 0, -0.01 |
| 563.7 | A | 30, 14.67* | 27, -8.22 | 6, -1.04 | 0, -0.01 |
| 569.4 | A | 68, 30.12 | 5, -0.89 | 3, -0.52 | 0, -0.01 |
| 591.9 | A | 66, 29.43* | 3, -0.96 | 2, -0.42 | 0, 0.00 |
| 602.2 | A | 55, 42.59* | 7, -2.29 | 5, -1.22 | 0, 0.00 |
| 605.4 | A | 13, 2.19* | 6, -1.66 | 12, -2.41 | 0, -0.02 |
| 612.8 | A | 18, 0.32* | 9, -2.17 | 9, -1.93 | 0, 0.00 |
| 616.4 | A | 10, 0.98* | 5, -1.94 | 11, -2.22 | 0, -0.01 |
| 620.0 | A | 4, 4.13* | 4, -0.82 | 13, -2.69 | 0, 0.00 |
| 623.0 | A | 42, 4.46* | 0, -0.13 | 13, -3.13 | 0, 0.00 |
| 626.8 | A | 33, 36.59* | 1, -0.24 | 12, -1.88 | 0, 0.00 |
| 635.8 | A | 29, -1.81* | 1, -0.35 | 21, -4.54 | 0, 0.00 |
| 641.5 | A | 38, 13.25* | 1, -0.26 | 24, -5.52 | 0, 0.00 |
| 661.3 | A | 17, 13.16* | 1, -0.18 | 53, -10.47 | 0, -0.01 |
| 675.1 | A | 2, 1.69* | 0, -0.14 | 63, -13.33 | 0, -0.01 |
| 683.7 | A | 19, 17.25* | 0, -0.12 | 49, -9.99 | 0, 0.00 |
| 684.2 | A | 4, 3.64 | 0, -0.05 | 60, -12.79 | 0, -0.01 |
| 696.7 | A | 3, 0.96* | 1, -0.47 | 60, -13.20 | 0, -0.01 |
| 704.7 | A | 3, 2.90 | 1, -0.29 | 58, -12.75 | 0, -0.01 |
| 711.6 | A | 3, 2.05 | 1, -0.27 | 62, -13.93 | 0, -0.01 |
| 712.8 | A | 3, 2.63 | 1, -0.51 | 62, -13.84 | 0, 0.00 |
| 730.3 | A | 3, 2.18 | 1, -0.41 | 64, -14.77 | 0, -0.01 |
| 736.2 | A | 4, 2.67 | 1, -0.32 | 60, -13.93 | 0, -0.01 |
| 753.1 | A | 2, 1.47 | 1, -0.69 | 65, -15.33 | 0, 0.00 |
| 754.2 | A | 2, 1.55 | 3, -1.11 | 64, -14.86 | 0, -0.01 |
| 762.1 | A | 3, 2.09 | 1, -0.37 | 61, -14.62 | 0, -0.01 |
| 771.5 | A | 2, 1.66 | 3, -1.08 | 65, -15.60 | 0, -0.01 |
| 801.9 | A | 3, 1.90 | 3, -1.33 | 62, -15.75 | 0, -0.01 |
| 949.5 | A | 0, 0.30 | 81, -43.33 | 13, -3.93 | 0, 0.00 |
| 989.3 | A | 0, 0.17 | 82, -45.64 | 14, -4.44 | 0, 0.00 |
| 1008.1 | A | 0, 0.27 | 81, -46.27 | 15, -4.58 | 0, 0.00 |

For a small change of mass, or a mode that the element dominates, and unless the mode mixes with a near one of its own symmetry, a shift is close to ω[√(1 − s(1 − m/m′)) − 1], where m and m′ are the two masses and s is the element's share of the kinetic energy. That is exact for a diatomic molecule, and for any mode to first order in the change of mass. For the mode at 1008 cm⁻¹ (A) with ¹⁸O that is 1008.1 × [√(1 − 0.813 × 0.1111) − 1] = -46.62 cm⁻¹, against -46.27 from the whole matrix. The shifts are harmonic, and leave out the change of volume and the disorder of a mixture of isotopes.

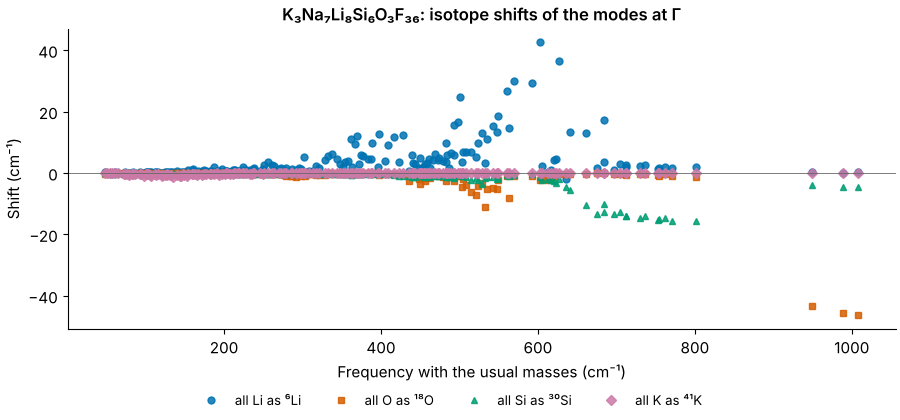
How far each real mode at Γ of ordering F1-1 (P1) moves when all atoms of one element are given another isotope's mass.

## Ordering F1-6 (P1)

It stands for 13% of the polymorph at 300 K. Its modes are its own, so what follows isn't averaged with other orderings.

The modes are from r²SCAN+rVV10, in our DFT code.

Changing an isotope changes the masses and leaves the force constants alone, so the shifts show which atoms each line belongs to. The dynamical matrix was built again from the force constants that were calculated for the vibrations at Γ, with each of the elements below in turn given another mass, and modes were paired by the overlap of their eigenvectors. A star marks a pair whose squared overlap is under 0.7, where the new mass mixes neighbouring modes and the shift means little. The masses are physical constants.

| Element | Usual mass (amu) | Substituted mass (amu) |
| --- | --- | --- |
| Li | 6.940 | 6.015 |
| O | 15.999 | 17.999 |
| Si | 28.085 | 29.974 |
| K | 39.098 | 40.962 |

| cm⁻¹ | Symmetry | Li's share (%), and shift with ⁶Li (cm⁻¹) | O's share (%), and shift with ¹⁸O (cm⁻¹) | Si's share (%), and shift with ³⁰Si (cm⁻¹) | K's share (%), and shift with ⁴¹K (cm⁻¹) |
| --- | --- | --- | --- | --- | --- |
| 51.1 | A | 4, 0.14 | 3, -0.09 | 5, -0.08 | 4, -0.05 |
| 54.9 | A | 2, 0.08 | 11, -0.39 | 7, -0.13 | 7, -0.10 |
| 58.4 | A | 5, 0.19 | 6, -0.22 | 6, -0.11 | 3, -0.04 |
| 60.0 | A | 1, 0.06 | 2, -0.08 | 7, -0.14 | 4, -0.06 |
| 65.7 | A | 4, 0.17 | 6, -0.25 | 9, -0.20 | 9, -0.15 |
| 70.0 | A | 5, 0.22 | 1, -0.05 | 6, -0.13 | 20, -0.35 |
| 74.3 | A | 4, 0.21 | 4, -0.20 | 8, -0.21 | 16, -0.28 |
| 76.4 | A | 2, 0.10 | 3, -0.12 | 9, -0.22 | 16, -0.30 |
| 82.7 | A | 2, 0.12 | 2, -0.11 | 12, -0.32 | 8, -0.16 |
| 85.0 | A | 3, 0.17 | 2, -0.11 | 7, -0.19 | 28, -0.62 |
| 87.3 | A | 3, 0.16 | 1, -0.06 | 7, -0.19 | 33, -0.65 |
| 87.6 | A | 5, 0.27 | 3, -0.17 | 10, -0.29 | 11, -0.23 |
| 91.0 | A | 5, 0.32 | 4, -0.21 | 5, -0.14 | 22, -0.49 |
| 94.1 | A | 4, 0.28 | 4, -0.25 | 7, -0.21 | 12, -0.25 |
| 96.0 | A | 3, 0.18 | 2, -0.09 | 7, -0.23 | 13, -0.31 |
| 101.2 | A | 4, 0.27 | 2, -0.15 | 2, -0.06 | 44, -1.05 |
| 104.4 | A | 4, 0.26 | 4, -0.29 | 4, -0.14 | 11, -0.31 |
| 105.5 | A | 5, 0.36 | 1, -0.06 | 3, -0.11 | 23, -0.57 |
| 107.9 | A | 5, 0.34 | 4, -0.24 | 7, -0.25 | 16, -0.38 |
| 109.3 | A | 3, 0.23 | 2, -0.13 | 4, -0.15 | 30, -0.76 |
| 114.5 | A | 4, 0.33 | 2, -0.11 | 4, -0.14 | 33, -0.91 |
| 116.1 | A | 4, 0.28 | 2, -0.13 | 4, -0.17 | 10, -0.24 |
| 117.0 | A | 2, 0.20 | 4, -0.28 | 5, -0.18 | 10, -0.24 |
| 119.5 | A | 2, 0.15 | 4, -0.31 | 3, -0.12 | 19, -0.53 |
| 121.2 | A | 4, 0.30 | 4, -0.29 | 5, -0.21 | 16, -0.45 |
| 125.4 | A | 4, 0.32 | 3, -0.26 | 4, -0.17 | 21, -0.67 |
| 128.0 | A | 4, 0.36 | 3, -0.28 | 2, -0.08 | 16, -0.45 |
| 129.6 | A | 2, 0.14 | 4, -0.28 | 4, -0.18 | 17, -0.57 |
| 130.6 | A | 3, 0.29 | 3, -0.25 | 3, -0.11 | 17, -0.47 |
| 133.5 | A | 2, 0.17 | 3, -0.27 | 4, -0.15 | 30, -0.95 |
| 137.0 | A | 3, 0.31 | 2, -0.12 | 4, -0.20 | 15, -0.51 |
| 140.1 | A | 1, 0.13 | 2, -0.13 | 4, -0.18 | 10, -0.52* |
| 141.0 | A | 3, 0.28 | 1, -0.07 | 3, -0.13 | 36, -1.01* |
| 143.9 | A | 2, 0.22 | 3, -0.25 | 2, -0.10 | 42, -1.31 |
| 145.8 | A | 10, 0.98 | 1, -0.09 | 3, -0.15 | 16, -0.55 |
| 151.2 | A | 3, 0.28 | 2, -0.18 | 4, -0.24 | 27, -1.02 |
| 152.0 | A | 3, 0.32 | 2, -0.20 | 6, -0.29 | 17, -0.41 |
| 155.9 | A | 4, 0.39 | 2, -0.20 | 3, -0.17 | 12, -0.41 |
| 156.9 | A | 5, 0.55 | 1, -0.09 | 2, -0.10 | 14, -0.52 |
| 159.7 | A | 9, 0.88 | 1, -0.10 | 3, -0.17 | 9, -0.31 |
| 164.4 | A | 12, 0.98* | 2, -0.22 | 4, -0.22 | 6, -0.23 |
| 165.3 | A | 6, 1.00* | 1, -0.15 | 1, -0.06 | 11, -0.37 |
| 168.1 | A | 5, 0.59 | 1, -0.10 | 4, -0.22 | 10, -0.41 |
| 170.3 | A | 5, 0.60 | 1, -0.08 | 2, -0.12 | 6, -0.26 |
| 174.9 | A | 7, 0.73 | 2, -0.26 | 3, -0.16 | 15, -0.63 |
| 176.6 | A | 7, 0.88 | 1, -0.15 | 2, -0.12 | 6, -0.22 |
| 180.0 | A | 4, 0.48 | 2, -0.19 | 1, -0.09 | 13, -0.49 |
| 184.1 | A | 3, 0.32 | 2, -0.18 | 4, -0.24 | 22, -0.90 |
| 186.7 | A | 7, 0.86 | 1, -0.07 | 2, -0.12 | 3, -0.12 |
| 189.0 | A | 9, 1.03 | 1, -0.08 | 3, -0.17 | 11, -0.47 |
| 191.3 | A | 5, 0.61 | 1, -0.07 | 1, -0.08 | 6, -0.19 |
| 195.1 | A | 3, 0.41 | 1, -0.16 | 3, -0.16 | 4, -0.16 |
| 199.5 | A | 8, 0.94 | 1, -0.09 | 3, -0.22 | 2, -0.08 |
| 203.5 | A | 6, 0.75 | 1, -0.07 | 3, -0.19 | 2, -0.10 |
| 205.3 | A | 8, 0.87 | 1, -0.10 | 3, -0.22 | 2, -0.09 |
| 207.8 | A | 10, 1.20 | 2, -0.22 | 2, -0.17 | 1, -0.03 |
| 211.3 | A | 11, 1.84 | 1, -0.07 | 3, -0.18 | 3, -0.12 |
| 214.9 | A | 4, 0.50 | 0, -0.06 | 1, -0.11 | 3, -0.15 |
| 217.1 | A | 5, 0.64 | 1, -0.19 | 3, -0.25 | 2, -0.07 |
| 219.6 | A | 7, 0.77 | 1, -0.14 | 4, -0.31 | 2, -0.09 |
| 222.1 | A | 15, 1.95 | 1, -0.16 | 3, -0.25 | 2, -0.10 |
| 225.7 | A | 10, 1.81 | 1, -0.19 | 2, -0.18 | 2, -0.11 |
| 228.9 | A | 9, 1.42 | 1, -0.10 | 2, -0.13 | 2, -0.09 |
| 229.5 | A | 14, 1.82 | 1, -0.13 | 2, -0.16 | 1, -0.03 |
| 232.3 | A | 3, 0.54 | 1, -0.11 | 1, -0.08 | 0, -0.02 |
| 236.9 | A | 17, 2.62* | 1, -0.08 | 2, -0.15 | 2, -0.10 |
| 237.5 | A | 15, 0.96* | 1, -0.13 | 3, -0.23 | 1, -0.03 |
| 239.9 | A | 12, 2.93* | 0, -0.05 | 4, -0.33 | 1, -0.05 |
| 242.6 | A | 7, 1.71* | 0, -0.06 | 4, -0.33 | 2, -0.10 |
| 246.5 | A | 7, 1.25 | 0, -0.05 | 5, -0.39 | 1, -0.07 |
| 251.5 | A | 17, 2.74* | 1, -0.18 | 4, -0.36 | 1, -0.05 |
| 252.3 | A | 10, 1.52 | 2, -0.37 | 2, -0.14 | 0, -0.01 |
| 255.5 | A | 7, 2.14 | 1, -0.11 | 3, -0.26 | 0, -0.01 |
| 260.4 | A | 16, 2.69 | 1, -0.23 | 2, -0.15 | 0, -0.03 |
| 265.5 | A | 12, 2.38 | 1, -0.17 | 3, -0.23 | 0, 0.00 |
| 271.0 | A | 10, 2.35 | 5, -0.87 | 1, -0.11 | 0, -0.01 |
| 274.5 | A | 6, 1.19 | 3, -0.47 | 4, -0.35 | 0, -0.03 |
| 278.8 | A | 6, 1.16 | 3, -0.49 | 2, -0.23 | 0, -0.03 |
| 284.2 | A | 3, 0.82 | 3, -0.61 | 2, -0.18 | 0, -0.01 |
| 288.5 | A | 14, 1.82 | 4, -0.79 | 1, -0.08 | 1, -0.03 |
| 290.9 | A | 10, 3.21* | 4, -0.82 | 1, -0.09 | 0, -0.02 |
| 292.3 | A | 2, 0.21 | 3, -0.39 | 1, -0.14 | 0, -0.01 |
| 295.9 | A | 7, 1.08 | 3, -0.66 | 2, -0.20 | 0, -0.02 |
| 298.5 | A | 4, 0.86 | 4, -0.76 | 2, -0.17 | 1, -0.04 |
| 302.3 | A | 5, 1.06 | 3, -0.71 | 1, -0.11 | 0, -0.01 |
| 303.3 | A | 4, 0.80 | 8, -1.31 | 3, -0.25 | 1, -0.08 |
| 307.2 | A | 4, 0.70 | 5, -1.13 | 2, -0.25 | 0, -0.01 |
| 308.7 | A | 14, 2.59 | 2, -0.29 | 1, -0.13 | 0, -0.01 |
| 315.4 | A | 3, 0.57 | 3, -0.66 | 1, -0.08 | 0, -0.01 |
| 319.9 | A | 7, 1.16 | 3, -0.63 | 1, -0.10 | 0, -0.01 |
| 321.4 | A | 9, 2.05 | 3, -0.61 | 1, -0.11 | 0, -0.02 |
| 323.0 | A | 17, 3.65 | 2, -0.25 | 1, -0.07 | 0, -0.01 |
| 326.6 | A | 20, 3.73 | 1, -0.15 | 1, -0.12 | 0, -0.02 |
| 340.7 | A | 45, 7.03* | 1, -0.24 | 2, -0.23 | 0, 0.00 |
| 342.1 | A | 36, 8.41* | 1, -0.11 | 2, -0.28 | 0, -0.01 |
| 348.2 | A | 14, 3.50* | 1, -0.12 | 2, -0.22 | 0, 0.00 |
| 353.3 | A | 11, 3.24* | 1, -0.19 | 3, -0.41 | 0, 0.00 |
| 354.2 | A | 27, 4.09* | 1, -0.18 | 3, -0.34 | 0, -0.01 |
| 356.1 | A | 32, 13.75* | 0, -0.06 | 4, -0.45 | 0, -0.01 |
| 358.8 | A | 18, 1.59* | 0, -0.09 | 5, -0.56 | 0, -0.01 |
| 360.0 | A | 21, 5.98* | 1, -0.12 | 4, -0.47 | 0, -0.01 |
| 364.1 | A | 8, 0.39* | 1, -0.29 | 4, -0.50 | 0, -0.01 |
| 368.7 | A | 39, 9.36* | 1, -0.16 | 2, -0.24 | 0, -0.01 |
| 371.3 | A | 16, 3.39 | 0, -0.06 | 1, -0.08 | 0, -0.01 |
| 375.1 | A | 39, 8.65* | 1, -0.15 | 2, -0.22 | 0, -0.02 |
| 377.7 | A | 28, 9.97* | 1, -0.23 | 2, -0.32 | 0, 0.00 |
| 380.7 | A | 19, 7.24* | 1, -0.15 | 3, -0.44 | 0, -0.01 |
| 388.0 | A | 20, 3.85* | 0, -0.09 | 1, -0.16 | 0, -0.01 |
| 388.7 | A | 11, 4.61* | 1, -0.17 | 2, -0.21 | 0, -0.01 |
| 391.6 | A | 49, 17.98* | 0, -0.05 | 3, -0.38 | 0, -0.02 |
| 397.4 | A | 28, 10.67* | 0, -0.11 | 2, -0.27 | 0, -0.01 |
| 398.9 | A | 12, 0.19* | 0, -0.12 | 1, -0.16 | 0, -0.01 |
| 402.6 | A | 13, 1.23* | 1, -0.29 | 2, -0.29 | 0, -0.01 |
| 408.8 | A | 21, 6.69* | 0, -0.09 | 2, -0.38 | 0, -0.03 |
| 409.7 | A | 35, 12.81 | 0, -0.10 | 4, -0.56 | 0, -0.01 |
| 420.0 | A | 33, 8.93 | 1, -0.37 | 7, -1.09 | 0, -0.01 |
| 428.3 | A | 38, 10.17* | 2, -0.65 | 6, -0.88 | 0, 0.00 |
| 432.0 | A | 17, 2.88* | 4, -1.18 | 8, -1.22 | 0, -0.01 |
| 439.8 | A | 8, 2.29 | 6, -1.88 | 7, -1.11 | 0, 0.00 |
| 440.8 | A | 21, 4.39* | 4, -0.93 | 7, -0.97 | 0, -0.01 |
| 444.3 | A | 15, 8.50* | 4, -1.24 | 4, -0.57 | 0, 0.00 |
| 444.7 | A | 13, 2.12* | 5, -1.54 | 4, -0.62 | 0, 0.00 |
| 448.1 | A | 10, 2.93 | 5, -1.97 | 5, -0.81 | 0, 0.00 |
| 450.2 | A | 6, -0.23* | 2, -0.75 | 6, -0.94 | 0, 0.00 |
| 450.6 | A | 12, 4.47* | 5, -1.72 | 5, -0.83 | 0, 0.00 |
| 453.0 | A | 7, 3.76* | 4, -1.15 | 5, -0.79 | 0, 0.00 |
| 456.2 | A | 4, 2.09 | 1, -0.40 | 5, -0.77 | 0, 0.00 |
| 459.8 | A | 14, 5.27 | 6, -2.47* | 5, -0.97* | 0, -0.01 |
| 460.2 | A | 4, 1.26 | 5, -0.75* | 8, -1.16* | 0, 0.00 |
| 462.6 | A | 13, 3.56 | 4, -1.31 | 8, -1.32 | 0, 0.00 |
| 466.4 | A | 15, 3.66* | 4, -1.48 | 4, -0.54 | 0, 0.00 |
| 467.9 | A | 15, 6.52* | 2, -0.70 | 8, -1.20 | 0, -0.01 |
| 470.0 | A | 8, 1.99 | 8, -2.38* | 7, -1.14 | 0, -0.01 |
| 471.7 | A | 8, 2.40* | 4, -0.82 | 10, -1.44 | 0, 0.00 |
| 475.9 | A | 18, 5.62 | 3, -0.86 | 7, -1.20 | 0, 0.00 |
| 479.0 | A | 45, 34.74* | 1, -0.22 | 2, -0.41 | 0, 0.00 |
| 481.3 | A | 30, 2.89* | 1, -0.61 | 3, -0.47 | 0, 0.00 |
| 482.9 | A | 25, 3.75* | 3, -0.79 | 7, -1.16 | 0, -0.01 |
| 484.9 | A | 15, 4.28* | 3, -0.98 | 6, -0.94 | 0, -0.01 |
| 485.5 | A | 29, 19.35* | 1, -0.29 | 3, -0.38 | 0, -0.01 |
| 489.9 | A | 21, 3.72* | 3, -0.89 | 8, -1.36 | 0, -0.01 |
| 495.2 | A | 20, 3.34* | 7, -0.66* | 6, -1.17 | 0, -0.01 |
| 495.6 | A | 22, 7.09* | 9, -3.81* | 6, -1.04 | 0, 0.00 |
| 503.1 | A | 28, 6.60* | 2, -0.24* | 2, -0.16* | 0, -0.01 |
| 505.2 | A | 20, 10.59* | 9, -3.97* | 16, -2.92* | 0, -0.01 |
| 505.7 | A | 16, 2.28* | 3, -1.58* | 3, -0.48 | 0, -0.01 |
| 512.4 | A | 28, 9.92* | 19, -5.18 | 6, -1.19 | 0, -0.01 |
| 518.2 | A | 25, 6.61* | 18, -6.40* | 11, -2.00 | 0, -0.01 |
| 520.2 | A | 29, 10.19* | 25, -5.50* | 7, -1.33 | 0, -0.01 |
| 526.2 | A | 26, 22.02* | 11, -2.53 | 15, -3.33 | 0, 0.00 |
| 529.3 | A | 17, 7.84* | 22, -8.23* | 15, -2.10* | 0, -0.01 |
| 530.5 | A | 20, 2.26* | 14, -3.27* | 14, -2.30* | 0, -0.01 |
| 535.9 | A | 15, 8.01 | 17, -3.92 | 16, -2.50 | 0, -0.01 |
| 538.7 | A | 4, 0.30* | 46, -13.75 | 8, -1.55 | 0, 0.00 |
| 546.4 | A | 50, 17.11* | 14, -5.56 | 5, -1.10* | 0, 0.00 |
| 547.3 | A | 46, 21.03* | 4, -1.49 | 9, -1.29* | 0, -0.01 |
| 552.8 | A | 46, 23.09* | 13, -3.46 | 3, -0.57 | 0, 0.00 |
| 563.3 | A | 19, 16.63* | 28, -7.63 | 7, -1.48 | 0, -0.01 |
| 580.0 | A | 74, 38.58* | 1, -0.26 | 2, -0.48 | 0, 0.00 |
| 587.9 | A | 67, 27.92* | 6, -1.58 | 2, -0.34 | 0, 0.00 |
| 604.7 | A | 15, 1.45* | 7, -2.13 | 10, -2.21 | 0, -0.01 |
| 606.9 | A | 9, 1.52 | 9, -2.99 | 11, -2.33 | 0, 0.00 |
| 608.7 | A | 42, 8.38* | 8, -2.11* | 7, -1.51 | 0, -0.01 |
| 613.3 | A | 36, 34.27* | 5, -1.22 | 9, -2.04 | 0, -0.01 |
| 615.4 | A | 10, -2.05* | 2, -0.40 | 14, -2.34 | 0, 0.00 |
| 623.9 | A | 9, 2.05 | 5, -1.09 | 15, -2.99 | 0, 0.00 |
| 633.5 | A | 52, 29.40* | 0, -0.13 | 14, -3.35 | 0, 0.00 |
| 636.4 | A | 15, 1.77* | 2, -0.60 | 20, -3.63 | 0, -0.01 |
| 667.1 | A | 4, 5.59* | 1, -0.26 | 59, -12.34 | 0, -0.01 |
| 675.4 | A | 6, 6.88* | 1, -0.41 | 59, -12.31 | 0, 0.00 |
| 680.9 | A | 4, 2.74 | 0, -0.13 | 62, -13.15 | 0, -0.01 |
| 687.3 | A | 4, 3.37 | 0, -0.14 | 61, -13.08 | 0, -0.01 |
| 693.8 | A | 2, 1.35 | 1, -0.27 | 61, -13.24 | 0, -0.01 |
| 702.5 | A | 3, 1.70 | 1, -0.32 | 60, -13.28 | 0, -0.01 |
| 704.1 | A | 2, 1.65 | 0, -0.18 | 61, -13.29 | 0, -0.01 |
| 716.4 | A | 4, 2.74 | 1, -0.48 | 61, -13.65 | 0, -0.01 |
| 719.6 | A | 3, 2.24 | 1, -0.56 | 59, -13.45 | 0, -0.01 |
| 732.1 | A | 2, 1.24 | 2, -0.63 | 66, -15.26 | 0, 0.00 |
| 742.2 | A | 3, 2.01 | 2, -0.92 | 62, -14.42 | 0, -0.01 |
| 754.9 | A | 2, 1.62 | 2, -0.74 | 62, -14.72 | 0, -0.01 |
| 763.7 | A | 1, 0.95 | 2, -0.81 | 61, -14.49 | 0, -0.01 |
| 778.6 | A | 3, 2.12 | 1, -0.60 | 69, -16.89 | 0, -0.01 |
| 805.0 | A | 2, 1.47 | 4, -1.53 | 64, -16.21 | 0, -0.01 |
| 934.2 | A | 0, 0.26 | 81, -42.58 | 13, -3.84 | 0, 0.00 |
| 965.9 | A | 0, 0.18 | 81, -44.44 | 14, -4.20 | 0, 0.00 |
| 1057.1 | A | 0, 0.21 | 81, -48.57 | 15, -5.09 | 0, 0.00 |

For a small change of mass, or a mode that the element dominates, and unless the mode mixes with a near one of its own symmetry, a shift is close to ω[√(1 − s(1 − m/m′)) − 1], where m and m′ are the two masses and s is the element's share of the kinetic energy. That is exact for a diatomic molecule, and for any mode to first order in the change of mass. For the mode at 1057 cm⁻¹ (A) with ¹⁸O that is 1057.1 × [√(1 − 0.813 × 0.1111) − 1] = -48.87 cm⁻¹, against -48.57 from the whole matrix. The shifts are harmonic, and leave out the change of volume and the disorder of a mixture of isotopes.

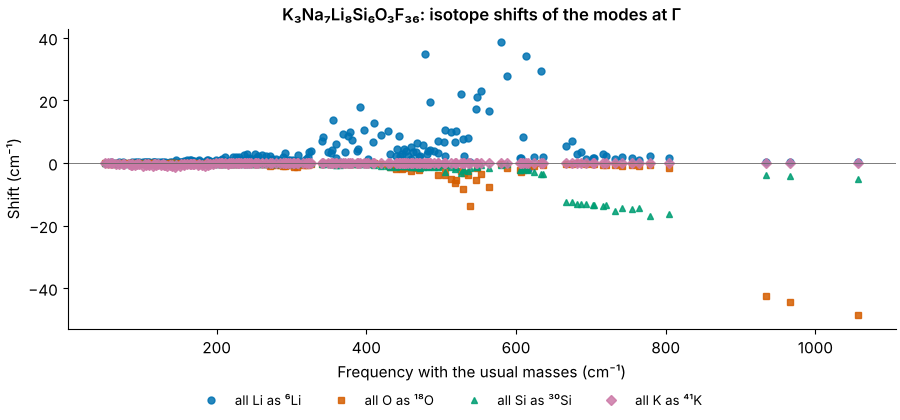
How far each real mode at Γ of ordering F1-6 (P1) moves when all atoms of one element are given another isotope's mass.
